# Work function: SrNb5Pt3, polymorph F1

The slabs' levels are VASP's, in r²SCAN+rVV10.

SrNb5Pt3 is treated as an alloy, with no charges.

## Set-up

The slabs are cut from polymorph F1, in its state F1-1, as DFT relaxed it. The slabs are those of the surface energies, with the same indices.

As it is calculated here, without spin or U, the crystal is a metal, so it has a work function and no band edges. That is the energy from the Fermi level to the vacuum just outside a face.

## The (001) face

The slab has 36 atoms in 1 repeat of the crystal, and as cut is 15.6 Å thick. No thicker one was run in DFT.

This is VASP's electrostatic energy of an electron, averaged over planes, on the slab's own zero. Each pair is a height above the slab's middle in Å and the energy in eV.

```
−15.00 6.247; −14.50 6.247; −14.00 6.247; −13.50 6.247; −13.00 6.245; −12.50 6.239; −12.00 6.225; −11.50 6.195; −11.00 6.136; −10.50 6.021; −10.00 5.809; −9.50 5.429; −9.00 4.766; −8.50 3.490; −8.00 0.723; −7.50 −0.819; −7.00 1.449; −6.50 3.567; −6.00 −2.070; −5.50 −8.722; −5.00 −6.991; −4.50 −8.107; −4.00 −12.015; −3.50 −5.477; −3.00 −4.086; −2.50 −9.962; −2.00 −7.304; −1.50 −4.989; −1.00 −11.123; −0.50 −8.115; 0.00 −2.700; 0.50 −8.373; 1.00 −9.225; 1.50 −4.033; 2.00 −8.965; 2.50 −10.742; 3.00 −3.690; 3.50 −6.072; 4.00 −12.041; 4.50 −8.001; 5.00 −7.940; 5.50 −8.586; 6.00 −0.973; 6.50 3.919; 7.00 1.469; 7.50 −0.939; 8.00 0.545; 8.50 3.384; 9.00 4.738; 9.50 5.453; 10.00 5.865; 10.50 6.097; 11.00 6.222; 11.50 6.287; 12.00 6.319; 12.50 6.335; 13.00 6.341; 13.50 6.344; 14.00 6.345; 14.50 6.345; 15.00 6.345
```

The vacuum level, read 1.5 Å from the cell's edge, is 6.247 eV below the slab and 6.345 above it. It changes by 0.002 eV over the next 0.7 Å inward.

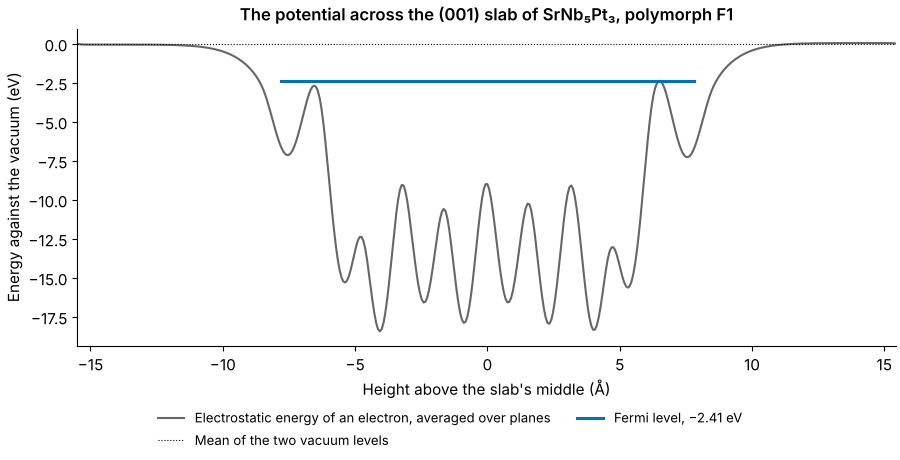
The potential across the (001) slab in r²SCAN+rVV10, with its Fermi level.

```
 E-fermi :   3.8827     XC(G=0):  -7.6683     alpha+bet : -8.2438
```

The slab's Fermi level is 3.883 eV, so its work function is 2.36 and 2.46 eV below and above.

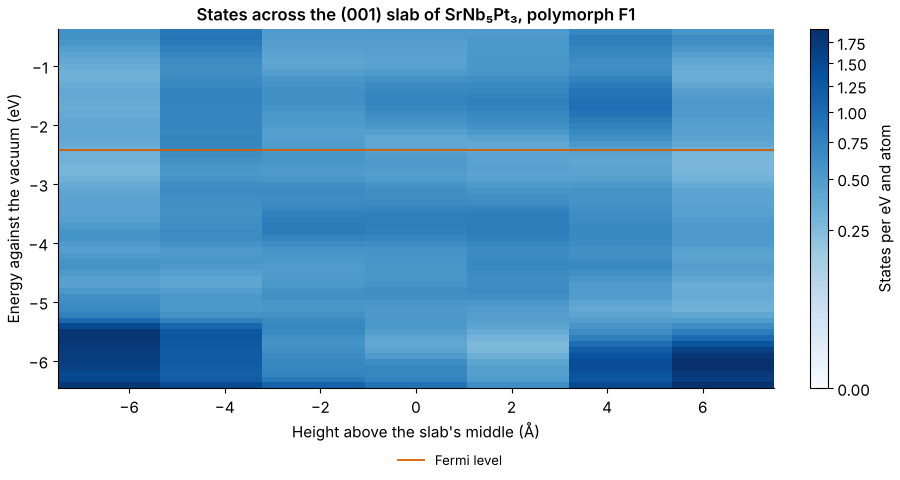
The density of states in slices across the (001) slab in r²SCAN+rVV10, counting only what lies within the atoms' spheres, with each atom shared between its two nearest slices. It comes from a 8×8×1 mesh with each level broadened by a Gaussian of 0.1 eV, so edges are blurred and a wide band can show false dips. The colour scale is stretched at its low end, so that faint states show.

## The (1 −1 0) face

The slab has 72 atoms in 2 repeats of the crystal, and as cut is 7.1 Å thick. No thicker one was run in DFT.

This is VASP's electrostatic energy of an electron, averaged over planes, on the slab's own zero. Each pair is a height above the slab's middle in Å and the energy in eV.

```
−10.74 5.686; −10.24 5.686; −9.74 5.686; −9.24 5.686; −8.74 5.685; −8.24 5.684; −7.74 5.681; −7.24 5.673; −6.74 5.648; −6.24 5.576; −5.74 5.363; −5.24 4.724; −4.74 2.735; −4.24 −2.557; −3.74 −13.357; −3.24 −15.332; −2.74 −4.700; −2.24 0.369; −1.74 −7.516; −1.24 −17.239; −0.74 −11.381; −0.24 −0.647; 0.26 −0.895; 0.76 −11.932; 1.26 −17.084; 1.76 −6.960; 2.26 0.412; 2.76 −5.195; 3.26 −15.631; 3.76 −12.908; 4.26 −2.199; 4.76 2.873; 5.26 4.772; 5.76 5.379; 6.26 5.582; 6.76 5.650; 7.26 5.674; 7.76 5.681; 8.26 5.684; 8.76 5.685; 9.26 5.686; 9.76 5.686; 10.26 5.686; 10.76 5.686
```

The vacuum level, read 1.5 Å from the cell's edge, is 5.686 eV below the slab and 5.686 above it. It changes by 0.001 eV over the next 0.7 Å inward.

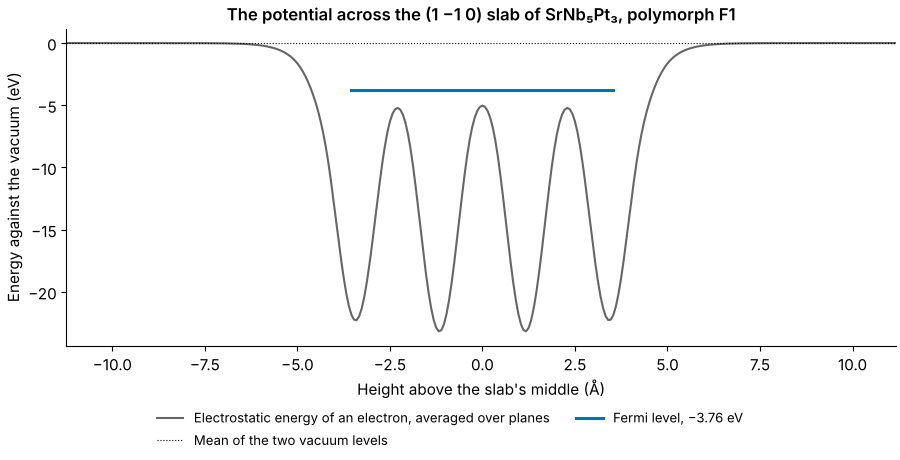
The potential across the (1 −1 0) slab in r²SCAN+rVV10, with its Fermi level.

At each point of the relaxation the driver returned the mean vacuum level and the Fermi level, in eV.

| Point | Vacuum | Fermi level | Difference |
| --- | --- | --- | --- |
| 1 | 5.688 | 1.907 | 3.781 |
| 2 | 5.690 | 1.920 | 3.770 |
| 3 | 5.686 | 1.927 | 3.759 |

```
 E-fermi :   1.9268     XC(G=0):  -6.4023     alpha+bet : -6.7567
```

The slab's Fermi level is 1.927 eV, so its work function is 3.76 and 3.76 eV below and above.

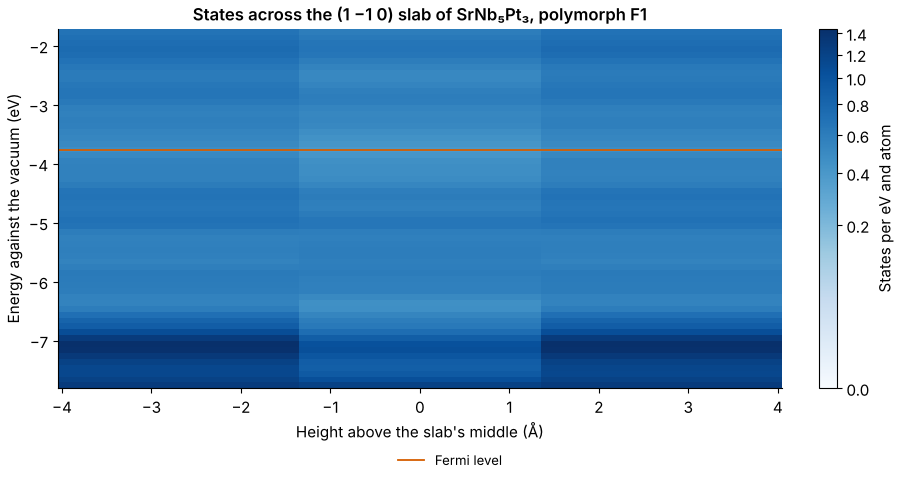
The density of states in slices across the (1 −1 0) slab in r²SCAN+rVV10, counting only what lies within the atoms' spheres, with each atom shared between its two nearest slices. It comes from a 4×2×1 mesh with each level broadened by a Gaussian of 0.1 eV, so edges are blurred and a wide band can show false dips. The colour scale is stretched at its low end, so that faint states show.

## The (1 0 −2) face

The slab has 72 atoms in 2 repeats of the crystal, and as cut is 10.0 Å thick. No thicker one was run in DFT.

This is VASP's electrostatic energy of an electron, averaged over planes, on the slab's own zero. Each pair is a height above the slab's middle in Å and the energy in eV.

```
−12.22 5.835; −11.72 5.835; −11.22 5.835; −10.72 5.835; −10.22 5.836; −9.72 5.836; −9.22 5.836; −8.72 5.835; −8.22 5.832; −7.72 5.821; −7.22 5.787; −6.72 5.675; −6.22 5.316; −5.72 4.115; −5.22 0.263; −4.72 −6.389; −4.22 −10.685; −3.72 −10.008; −3.22 −7.337; −2.72 −6.535; −2.22 −8.638; −1.72 −10.063; −1.22 −9.119; −0.72 −6.756; −0.22 −5.978; 0.28 −7.343; 0.78 −9.709; 1.28 −9.683; 1.78 −7.719; 2.28 −6.676; 2.78 −7.762; 3.28 −9.592; 3.78 −9.883; 4.28 −8.270; 4.78 −3.857; 5.28 1.539; 5.78 4.290; 6.28 5.149; 6.78 5.426; 7.28 5.516; 7.78 5.544; 8.28 5.552; 8.78 5.554; 9.28 5.555; 9.78 5.554; 10.28 5.554; 10.78 5.554; 11.28 5.553; 11.78 5.553; 12.28 5.553
```

The vacuum level, read 1.5 Å from the cell's edge, is 5.835 eV below the slab and 5.554 above it. It changes by 0.001 eV over the next 0.7 Å inward.

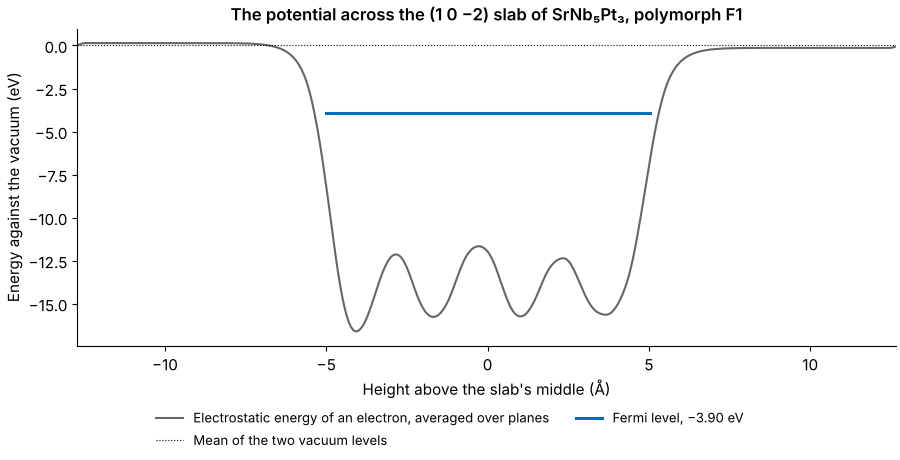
The potential across the (1 0 −2) slab in r²SCAN+rVV10, with its Fermi level. The step at the cell's edge is the dipole correction.

```
 E-fermi :   1.7987     XC(G=0):  -6.2217     alpha+bet : -6.7187
```

The slab's Fermi level is 1.799 eV, so its work function is 4.04 and 3.76 eV below and above.

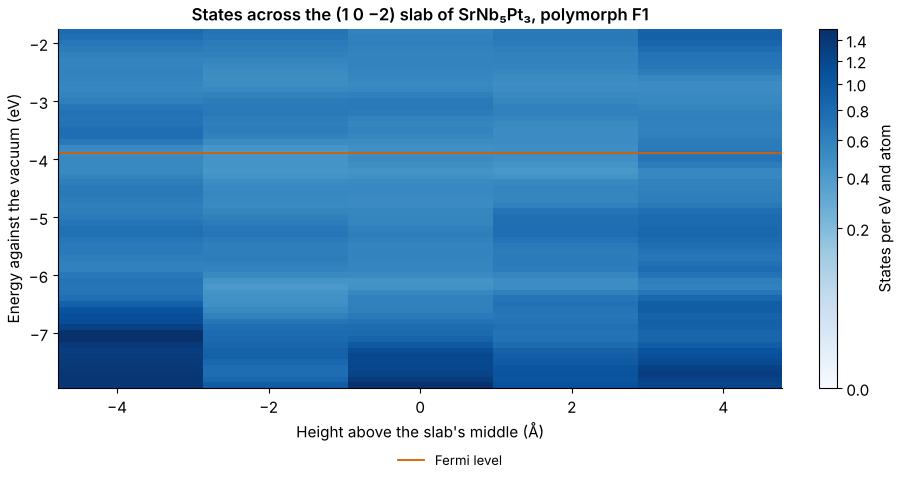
The density of states in slices across the (1 0 −2) slab in r²SCAN+rVV10, counting only what lies within the atoms' spheres, with each atom shared between its two nearest slices. It comes from a 5×2×1 mesh with each level broadened by a Gaussian of 0.1 eV, so edges are blurred and a wide band can show false dips. The colour scale is stretched at its low end, so that faint states show.

To test the mesh, the starting geometry of (1 −1 0) is run on 4×2×1 and on 5×3×1. The Fermi level and the planar averages, on each in turn:

```
 E-fermi :   1.9072     XC(G=0):  -6.3857     alpha+bet : -6.7567

−9.74 5.685; −8.24 5.685; −6.74 5.653; −5.24 4.744; −3.74 −13.359; −2.24 0.344; −0.74 −11.396; 0.76 −11.947; 2.26 0.395; 3.76 −12.914; 5.26 4.792; 6.76 5.657; 8.26 5.690; 9.76 5.690

 E-fermi :   1.9112     XC(G=0):  -6.3846     alpha+bet : -6.7567

−9.74 5.689; −8.24 5.688; −6.74 5.654; −5.24 4.744; −3.74 −13.359; −2.24 0.344; −0.74 −11.395; 0.76 −11.946; 2.26 0.394; 3.76 −12.916; 5.26 4.792; 6.76 5.656; 8.26 5.687; 9.76 5.687
```

The work function is 5.688 − (1.907) = 3.781 eV on the first, and 5.688 − (1.911) = 3.777 on the second.

## Result and limits

In r²SCAN+rVV10 the work function is 2.36 and 2.46 eV on the two sides of (001), 3.76 and 3.76 eV on the two sides of (1 −1 0) and 4.04 and 3.76 eV on the two sides of (1 0 −2). On (1 −1 0) a finer mesh changes it by 0.00 eV. Where a face was relaxed in DFT, its error bar adds that to its last step's change in quadrature, and leaves out the slab's thickness and the functional. The faces are clean and in vacuum. Water, adsorbates or another termination add dipoles, which would move these levels. Spin–orbit coupling is left out. (001) is at PET-MAD's geometry, and has no error bar. (1 0 −2) is at PET-MAD's geometry, and has no error bar.

Further known sources of error: the slab's atoms that were held still.
